# Thermal conductivity of the lattice: LiErAlPbBr9, polymorph F1

The DFT runs are in VASP (r²SCAN+rVV10).

The nominal charges in LiErAlPbBr9 are Li +1, Er +3, Al +3, Pb +2 and Br -1.

The phonons here are calculated in the learned interatomic potential that was used for the structure search.

Phonons carry heat in two ways. Each mode travels as a particle until it is scattered, which gives κ = Σ c·v·v·τ/V from its heat capacity c, group velocity v and lifetime τ. Where branches lie closer together than their widths, heat also passes between them like a wave. That second part, the coherence, comes from the terms of the Green–Kubo formula that join two different branches at one wave vector, each weighted by a Lorentzian of their difference in frequency with the sum of their widths. It is negligible in simple crystals, but its share grows with temperature, and it can dominate in large or soft cells. Both need the modes' widths, and so the cubic part of the energy.

Polymorph F1's values are those of ordering F1-1 (P1, 26 atoms) alone. It stands for 100% of the weight at 300 K, which is its own and that of any other orderings that weren't calculated and are assigned to it. It is periodic, so disorder among the sites isn't included.

## Polymorph F1

The structure (26 atoms in the primitive cell) is at rest in the potential, and its harmonic constants come from a supercell of 208 atoms.

### How anharmonic it is

Six supercells were drawn at each temperature from the harmonic phonons' own distribution of displacements, with zero-point motion and without modes under 0.3 THz. The measure is the rms of the force that the harmonic constants miss, over the rms of the whole force. Perturbation theory is taken here to be rough where that passes 0.4.

| T (K) | All atoms | Li | Al | Br | Er | Pb |
| --- | --- | --- | --- | --- | --- | --- |
| 100 | 0.193 | 0.360 | 0.166 | 0.197 | 0.178 | 0.198 |
| 300 | 0.323 | 0.592 | 0.250 | 0.327 | 0.248 | 0.328 |
| 600 | 0.653 | 0.928 | 0.359 | 0.636 | 0.351 | 0.485 |

### Third-order force constants

Each atom of the primitive cell was moved by ±0.03 Å along each axis, together with each atom within 6.59 Å of it, in a supercell of 104 atoms. That took 33,984 supercells. From the force F on a third atom, Φ = −[F(+,+) − F(+,−) − F(−,+) + F(−,−)]/(4h²), where h is the step. The constants were kept for the 16,874 ordered sets of three atoms, the first in the primitive cell, that all lie within that range of one another. They should not depend on the order of the three, and averaging over the orders changed them by 0.77%. They should also sum to zero over any one atom, since moving the whole crystal costs nothing. The cut-off breaks that rule slightly, and restoring it changed them by 0.76%.

### Widths

A mode decays into two others, or merges with one, at a rate given by the golden rule, and its width is that rate over 2π. The sum runs over a mesh of 256 wave vectors, of which 132 are distinct, with tetrahedra for the conservation of energy. Natural isotopes add a width that doesn't depend on temperature. Widths here are full widths in THz, and a lifetime is τ = 1/(2π × width). These are the optical modes at Γ. The rule fails for a mode that is wider than its frequency, and overstates the isotopes' width in a flat branch. No separate long-range electric term is added to the phonons, so the splitting of longitudinal from transverse optical modes is missing at Γ and rough near it.

| Mode | THz | Width at 100 K | 300 K | 600 K | From isotopes | Lifetime at 300 K (ps) |
| --- | --- | --- | --- | --- | --- | --- |
| 4 | 0.62 | 0.0090 | 0.0287 | 0.0578 | 0.0000 | 5.54 |
| 5 | 0.67 | 0.0090 | 0.0280 | 0.0562 | 0.0000 | 5.69 |
| 6 | 0.70 | 0.0091 | 0.0294 | 0.0594 | 0.0000 | 5.40 |
| 7 | 0.78 | 0.0085 | 0.0271 | 0.0546 | 0.0000 | 5.87 |
| 8 | 1.02 | 0.0184 | 0.0576 | 0.1159 | 0.0001 | 2.76 |
| 9 | 1.10 | 0.0161 | 0.0521 | 0.1052 | 0.0001 | 3.05 |
| 10 | 1.11 | 0.0176 | 0.0565 | 0.1140 | 0.0001 | 2.81 |
| 11 | 1.21 | 0.0202 | 0.0635 | 0.1277 | 0.0003 | 2.49 |
| 12 | 1.27 | 0.0191 | 0.0610 | 0.1230 | 0.0003 | 2.59 |
| 13 | 1.37 | 0.0156 | 0.0492 | 0.0990 | 0.0003 | 3.22 |
| 14 | 1.39 | 0.0188 | 0.0606 | 0.1223 | 0.0003 | 2.61 |
| 15 | 1.44 | 0.0155 | 0.0503 | 0.1016 | 0.0002 | 3.15 |
| 16 | 1.46 | 0.0238 | 0.0753 | 0.1515 | 0.0002 | 2.11 |
| 17 | 1.49 | 0.0268 | 0.0946 | 0.1926 | 0.0005 | 1.67 |
| 18 | 1.52 | 0.0197 | 0.0623 | 0.1254 | 0.0006 | 2.53 |
| 19 | 1.61 | 0.0194 | 0.0628 | 0.1267 | 0.0009 | 2.50 |
| 20 | 1.70 | 0.0249 | 0.0796 | 0.1602 | 0.0003 | 1.99 |
| 21 | 1.74 | 0.0372 | 0.1262 | 0.2560 | 0.0001 | 1.26 |
| 22 | 1.77 | 0.0228 | 0.0718 | 0.1444 | 0.0006 | 2.20 |
| 23 | 1.83 | 0.0335 | 0.1108 | 0.2241 | 0.0006 | 1.43 |
| 24 | 1.90 | 0.0273 | 0.0952 | 0.1941 | 0.0003 | 1.67 |
| 25 | 1.92 | 0.0226 | 0.0780 | 0.1587 | 0.0027 | 1.97 |
| 26 | 1.96 | 0.0280 | 0.1017 | 0.2077 | 0.0023 | 1.53 |
| 27 | 2.00 | 0.0324 | 0.1125 | 0.2288 | 0.0000 | 1.41 |
| 28 | 2.11 | 0.0348 | 0.1158 | 0.2345 | 0.0000 | 1.37 |
| 29 | 2.17 | 0.0435 | 0.1469 | 0.2982 | 0.0004 | 1.08 |
| 30 | 2.20 | 0.0285 | 0.0932 | 0.1884 | 0.0006 | 1.70 |
| 31 | 2.22 | 0.0295 | 0.0939 | 0.1897 | 0.0004 | 1.69 |
| 32 | 2.28 | 0.0293 | 0.0954 | 0.1934 | 0.0007 | 1.66 |
| 33 | 2.35 | 0.0217 | 0.0688 | 0.1385 | 0.0002 | 2.31 |
| 34 | 2.52 | 0.0373 | 0.1188 | 0.2394 | 0.0010 | 1.33 |
| 35 | 2.57 | 0.0324 | 0.1014 | 0.2038 | 0.0015 | 1.55 |
| 36 | 2.66 | 0.0504 | 0.1650 | 0.3340 | 0.0010 | 0.958 |
| 37 | 2.70 | 0.0217 | 0.0716 | 0.1448 | 0.0013 | 2.19 |
| 38 | 2.83 | 0.0546 | 0.1720 | 0.3463 | 0.0011 | 0.920 |
| 39 | 2.86 | 0.0371 | 0.1209 | 0.2441 | 0.0001 | 1.32 |
| 40 | 3.13 | 0.0445 | 0.1366 | 0.2742 | 0.0066 | 1.11 |
| 41 | 3.22 | 0.0373 | 0.1116 | 0.2234 | 0.0027 | 1.39 |
| 42 | 3.26 | 0.0375 | 0.1149 | 0.2305 | 0.0000 | 1.39 |
| 43 | 3.31 | 0.0307 | 0.0908 | 0.1815 | 0.0242 | 1.38 |
| 44 | 3.43 | 0.0322 | 0.0968 | 0.1937 | 0.0071 | 1.53 |
| 45 | 3.47 | 0.0320 | 0.0941 | 0.1878 | 0.0251 | 1.34 |
| 46 | 3.54 | 0.0622 | 0.1881 | 0.3770 | 0.0097 | 0.805 |
| 47 | 3.59 | 0.0477 | 0.1454 | 0.2915 | 0.0000 | 1.09 |
| 48 | 3.65 | 0.0358 | 0.1049 | 0.2095 | 0.0022 | 1.49 |
| 49 | 3.75 | 0.0271 | 0.0809 | 0.1618 | 0.0083 | 1.78 |
| 50 | 3.90 | 0.0605 | 0.1985 | 0.4008 | 0.0104 | 0.762 |
| 51 | 3.92 | 0.0516 | 0.1652 | 0.3328 | 0.0085 | 0.916 |
| 52 | 4.00 | 0.2588 | 0.8752 | 1.7730 | 0.0005 | 0.182 |
| 53 | 4.10 | 0.0673 | 0.2163 | 0.4360 | 0.0057 | 0.717 |
| 54 | 4.18 | 0.0478 | 0.1425 | 0.2850 | 0.0011 | 1.11 |
| 55 | 4.25 | 0.0424 | 0.1246 | 0.2487 | 0.0020 | 1.26 |
| 56 | 4.53 | 0.2993 | 0.9710 | 1.9587 | 0.0058 | 0.163 |
| 57 | 4.78 | 0.0551 | 0.1698 | 0.3410 | 0.0044 | 0.914 |
| 58 | 4.81 | 0.0284 | 0.0823 | 0.1641 | 0.0059 | 1.80 |
| 59 | 4.87 | 0.0375 | 0.1096 | 0.2190 | 0.0042 | 1.40 |
| 60 | 4.94 | 0.0325 | 0.0963 | 0.1924 | 0.0075 | 1.53 |
| 61 | 5.14 | 0.2724 | 0.8619 | 1.7355 | 0.0272 | 0.179 |
| 62 | 5.33 | 0.1802 | 0.5474 | 1.0976 | 0.0135 | 0.284 |
| 63 | 5.37 | 0.2118 | 0.6231 | 1.2445 | 0.0084 | 0.252 |
| 64 | 5.49 | 0.0574 | 0.1666 | 0.3323 | 0.0005 | 0.953 |
| 65 | 5.65 | 0.2527 | 0.8049 | 1.6227 | 0.0064 | 0.196 |
| 66 | 5.85 | 0.6893 | 2.0598 | 4.1232 | 0.0082 | 0.0770 |
| 67 | 6.32 | 0.0077 | 0.0220 | 0.0441 | 0.1324 | 1.03 |
| 68 | 6.37 | 0.0134 | 0.0354 | 0.0701 | the rule fails | none |
| 69 | 7.00 | 0.2247 | 0.6284 | 1.2482 | 0.0000 | 0.253 |
| 70 | 7.54 | 0.4151 | 1.1138 | 2.2012 | 0.1251 | 0.128 |
| 71 | 7.89 | 0.5325 | 1.3716 | 2.6974 | 0.0022 | 0.116 |
| 72 | 8.11 | 0.2214 | 0.5917 | 1.1685 | 0.0273 | 0.257 |
| 73 | 11.03 | 0.0656 | 0.2313 | 0.4746 | 0.0000 | 0.688 |
| 74 | 11.54 | 0.0175 | 0.0552 | 0.1116 | 0.0002 | 2.87 |
| 75 | 12.03 | 0.0635 | 0.2175 | 0.4433 | 0.0000 | 0.731 |
| 76 | 12.20 | 0.0593 | 0.1782 | 0.3573 | 0.0009 | 0.889 |
| 77 | 12.95 | 0.0649 | 0.1716 | 0.3373 | 0.0000 | 0.927 |
| 78 | 13.27 | 0.2413 | 0.5742 | 1.1118 | 0.0000 | 0.277 |

Over the whole mesh at 300 K, with the branches numbered by frequency and the means weighted by heat capacity:

| Branch | Mean THz | Heat capacity (kJ/(m³ K)) | Mean speed (km/s) | Mean width (THz) | Particle conductivity (mW/(m K)) |
| --- | --- | --- | --- | --- | --- |
| 1 | 0.46 | 16.8 | 0.776 | 0.0257 | 45.2 |
| 2 | 0.55 | 17.0 | 0.745 | 0.0259 | 38.2 |
| 3 | 0.67 | 17.0 | 0.661 | 0.0300 | 27.5 |
| 4 | 0.76 | 17.1 | 0.520 | 0.0333 | 11.4 |
| 5 | 0.84 | 17.1 | 0.453 | 0.0362 | 7.7 |
| 6 | 0.90 | 17.1 | 0.400 | 0.0415 | 4.9 |
| 7 | 0.97 | 17.1 | 0.357 | 0.0440 | 3.7 |
| 8 | 1.04 | 17.1 | 0.317 | 0.0457 | 2.8 |
| 9 | 1.11 | 17.1 | 0.260 | 0.0478 | 1.6 |
| 10 | 1.17 | 17.1 | 0.209 | 0.0554 | 0.9 |
| 11 | 1.24 | 17.1 | 0.169 | 0.0583 | 0.6 |
| 12 | 1.29 | 17.1 | 0.164 | 0.0581 | 0.6 |
| 13 | 1.35 | 17.1 | 0.214 | 0.0597 | 0.9 |
| 14 | 1.40 | 17.0 | 0.170 | 0.0612 | 0.5 |
| 15 | 1.43 | 17.0 | 0.139 | 0.0638 | 0.4 |
| 16 | 1.49 | 17.0 | 0.179 | 0.0676 | 0.6 |
| 17 | 1.52 | 17.0 | 0.176 | 0.0751 | 0.5 |
| 18 | 1.56 | 17.0 | 0.172 | 0.0762 | 0.5 |
| 19 | 1.61 | 17.0 | 0.166 | 0.0691 | 0.5 |
| 20 | 1.66 | 17.0 | 0.190 | 0.0795 | 0.6 |
| 21 | 1.70 | 17.0 | 0.181 | 0.0833 | 0.5 |
| 22 | 1.76 | 17.0 | 0.143 | 0.0869 | 0.3 |
| 23 | 1.81 | 17.0 | 0.143 | 0.0946 | 0.3 |
| 24 | 1.85 | 17.0 | 0.153 | 0.0864 | 0.3 |
| 25 | 1.90 | 17.0 | 0.146 | 0.0940 | 0.3 |
| 26 | 1.96 | 17.0 | 0.117 | 0.1054 | 0.2 |
| 27 | 2.03 | 17.0 | 0.118 | 0.1056 | 0.2 |
| 28 | 2.08 | 17.0 | 0.114 | 0.1121 | 0.2 |
| 29 | 2.15 | 17.0 | 0.153 | 0.1258 | 0.3 |
| 30 | 2.21 | 16.9 | 0.163 | 0.1106 | 0.3 |
| 31 | 2.26 | 16.9 | 0.127 | 0.1003 | 0.2 |
| 32 | 2.31 | 16.9 | 0.142 | 0.0980 | 0.2 |
| 33 | 2.37 | 16.9 | 0.194 | 0.0996 | 0.5 |
| 34 | 2.45 | 16.9 | 0.220 | 0.1040 | 0.7 |
| 35 | 2.54 | 16.9 | 0.185 | 0.1163 | 0.4 |
| 36 | 2.62 | 16.9 | 0.144 | 0.1361 | 0.3 |
| 37 | 2.67 | 16.9 | 0.107 | 0.1222 | 0.1 |
| 38 | 2.80 | 16.8 | 0.133 | 0.1269 | 0.2 |
| 39 | 2.95 | 16.8 | 0.177 | 0.1765 | 0.2 |
| 40 | 3.09 | 16.8 | 0.163 | 0.1604 | 0.2 |
| 41 | 3.15 | 16.8 | 0.168 | 0.1401 | 0.2 |
| 42 | 3.20 | 16.7 | 0.132 | 0.1424 | 0.2 |
| 43 | 3.30 | 16.7 | 0.036 | 0.1164 | 0.0 |
| 44 | 3.41 | 16.7 | 0.064 | 0.1028 | 0.0 |
| 45 | 3.46 | 16.7 | 0.101 | 0.1257 | 0.1 |
| 46 | 3.54 | 16.7 | 0.078 | 0.1713 | 0.0 |
| 47 | 3.65 | 16.6 | 0.106 | 0.1288 | 0.1 |
| 48 | 3.71 | 16.6 | 0.107 | 0.1253 | 0.2 |
| 49 | 3.77 | 16.6 | 0.117 | 0.1842 | 0.1 |
| 50 | 3.92 | 16.6 | 0.082 | 0.2527 | 0.0 |
| 51 | 4.01 | 16.5 | 0.162 | 0.1945 | 0.2 |
| 52 | 4.11 | 16.5 | 0.319 | 0.3830 | 0.5 |
| 53 | 4.17 | 16.5 | 0.266 | 0.2758 | 0.3 |
| 54 | 4.25 | 16.5 | 0.196 | 0.2745 | 0.1 |
| 55 | 4.30 | 16.5 | 0.135 | 0.1843 | 0.1 |
| 56 | 4.58 | 16.4 | 0.408 | 0.6251 | 0.5 |
| 57 | 4.75 | 16.3 | 0.138 | 0.2342 | 0.1 |
| 58 | 4.78 | 16.3 | 0.102 | 0.2161 | 0.1 |
| 59 | 4.87 | 16.3 | 0.111 | 0.1510 | 0.1 |
| 60 | 4.96 | 16.2 | 0.280 | 0.2396 | 0.4 |
| 61 | 5.11 | 16.2 | 0.399 | 0.4866 | 0.5 |
| 62 | 5.25 | 16.1 | 0.213 | 0.4078 | 0.2 |
| 63 | 5.37 | 16.1 | 0.238 | 0.5160 | 0.1 |
| 64 | 5.56 | 16.0 | 0.166 | 0.7937 | 0.0 |
| 65 | 5.76 | 16.0 | 0.492 | 0.9099 | 0.5 |
| 66 | 6.03 | 15.8 | 0.626 | 2.1707 | 0.2 |
| 67 | 6.31 | 15.7 | 0.024 | 0.2160 | 0.0 |
| 68 | 6.37 | 15.7 | 0.017 | the rule fails | 0.0 |
| 69 | 7.17 | 15.4 | 0.383 | 1.0740 | 0.1 |
| 70 | 7.56 | 15.2 | 0.285 | 0.9698 | 0.1 |
| 71 | 7.77 | 15.1 | 0.399 | 1.6883 | 0.1 |
| 72 | 8.22 | 14.8 | 0.195 | 1.3522 | 0.0 |
| 73 | 11.13 | 13.2 | 0.178 | 0.2613 | 0.1 |
| 74 | 11.63 | 12.9 | 0.192 | 0.0668 | 0.4 |
| 75 | 11.93 | 12.7 | 0.179 | 0.1667 | 0.2 |
| 76 | 12.16 | 12.6 | 0.402 | 0.1809 | 0.7 |
| 77 | 13.08 | 12.0 | 0.345 | 0.1881 | 0.5 |
| 78 | 13.43 | 11.8 | 0.421 | 0.4306 | 0.4 |

The heat capacity comes to 1.27 MJ/(m³ K), and the last column to 0.163 W/(m K). The mean mode moves at 0.23 km/s and has a width of 0.24 THz, against a mean spacing between branches of 13.63/78 = 0.17 THz. Weighted by the particle conductivity, the median speed is 1.05 km/s, the median lifetime 7.3 ps and the median mean free path 7.6 nm.

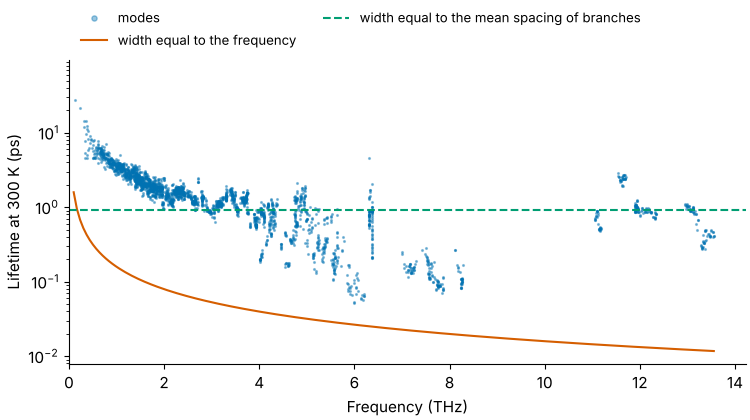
The lifetimes at 300 K of 2,500 modes of F1, picked at random from the mesh's distinct wave vectors. Modes below the dashed line overlap their neighbours, as do some above it where branches crowd. Below the solid line a mode would hardly oscillate, and none of those drawn lies there. The short lifetimes in flat branches from 6.4 THz up are probably artefacts of the rule for isotopes, which fails there.

### The conductivity

Conductivities are in W/(m K). x, y and z are the Cartesian axes in which the conventional cell's unit vectors are a = (1.000, 0.000, 0.000), b = (0.010, 1.000, 0.000), c = (0.183, 0.102, 0.978).

| T (K) | xx | yy | zz | yz | xz | xy | Mean as particles | Mean between branches | Mean in total | Width ÷ frequency, capped at 100%, mean by heat capacity |
| --- | --- | --- | --- | --- | --- | --- | --- | --- | --- | --- |
| 50 | 1.475 | 0.932 | 0.957 | −0.280 | −0.103 | 0.110 | 1.096 | 0.026 | 1.121 | 0.7% |
| 100 | 0.763 | 0.451 | 0.473 | −0.135 | −0.046 | 0.053 | 0.502 | 0.060 | 0.562 | 1.7% |
| 150 | 0.564 | 0.319 | 0.344 | −0.096 | −0.030 | 0.037 | 0.328 | 0.081 | 0.409 | 2.8% |
| 200 | 0.471 | 0.259 | 0.287 | −0.078 | −0.022 | 0.030 | 0.245 | 0.094 | 0.339 | 3.8% |
| 300 | 0.379 | 0.206 | 0.239 | −0.061 | −0.015 | 0.023 | 0.163 | 0.112 | 0.275 | 5.7% |
| 400 | 0.335 | 0.183 | 0.219 | −0.053 | −0.011 | 0.019 | 0.122 | 0.123 | 0.246 | 7.6% |
| 500 | 0.308 | 0.172 | 0.210 | −0.049 | −0.009 | 0.017 | 0.098 | 0.132 | 0.230 | 9.5% |
| 600 | 0.291 | 0.166 | 0.206 | −0.046 | −0.007 | 0.016 | 0.081 | 0.140 | 0.221 | 11.4% |
| 750 | 0.275 | 0.163 | 0.203 | −0.043 | −0.005 | 0.015 | 0.065 | 0.149 | 0.214 | 14.2% |
| 900 | 0.265 | 0.163 | 0.204 | −0.040 | −0.004 | 0.015 | 0.054 | 0.156 | 0.211 | 17.0% |

At 300 K the principal values are 0.158, 0.279 and 0.386, and the terms between branches give 41% of the mean. From 300 to 600 K the mean goes as T to the power −0.31, where particles with a classical heat capacity would give −1. The value at 50 K hangs on few modes, and is the least sure.

With the heat capacity C, the mean conductivity gives the diffusivity κ/C, which sets how fast a change of temperature spreads, and the effusivity √(κC), which sets how much heat a surface takes up.

| T (K) | κ (W/(m K)) | C (MJ/(m³ K)) | Diffusivity (mm²/s) | Effusivity (W √s/(m² K)) |
| --- | --- | --- | --- | --- |
| 100 | 0.562 | 1.01 | 0.558 | 750 |
| 300 | 0.275 | 1.27 | 0.216 | 590 |
| 600 | 0.221 | 1.32 | 0.168 | 540 |

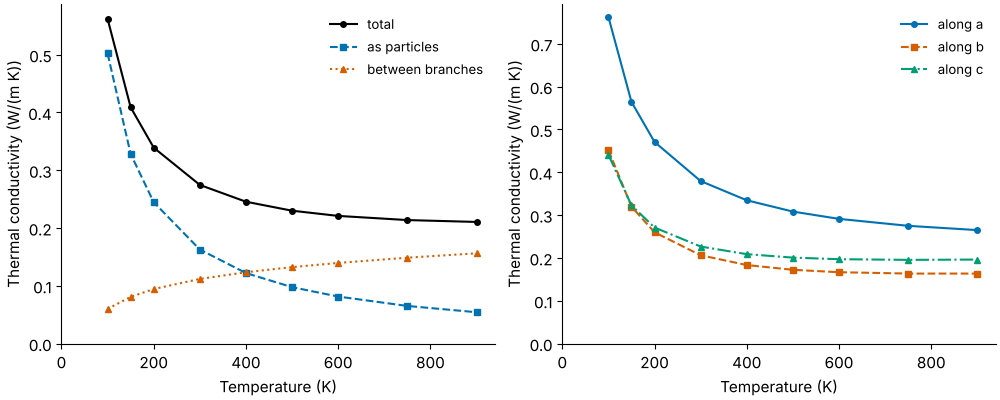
The lattice's thermal conductivity of F1, from the first run (on a mesh, with Lorentzian lines), as the mean over directions with its two parts (left), and in total along the conventional cell's axes (right).

### Which phonons carry it

| Frequency (THz) | Particle conductivity at 300 K (mW/(m K)) |
| --- | --- |
| 0.00 to 0.68 | 110.6 |
| 0.68 to 1.36 | 35.1 |
| 1.36 to 2.05 | 5.7 |
| 2.05 to 2.73 | 3.2 |
| 2.73 to 3.41 | 1.0 |
| 3.41 to 4.09 | 0.9 |
| 4.09 to 4.77 | 1.6 |
| 4.77 to 5.46 | 1.4 |
| 5.46 to 6.14 | 0.7 |
| 6.14 to 6.82 | 0.0 |
| 6.82 to 7.50 | 0.1 |
| 7.50 to 8.18 | 0.2 |
| 8.18 to 8.87 | 0.0 |
| 8.87 to 9.55 | 0.0 |
| 9.55 to 10.23 | 0.0 |
| 10.23 to 10.91 | 0.0 |
| 10.91 to 11.59 | 0.3 |
| 11.59 to 12.28 | 1.1 |
| 12.28 to 12.96 | 0.1 |
| 12.96 to 13.64 | 0.9 |

| Mean free path up to (nm) | Share of the particle conductivity |
| --- | --- |
| 0.060 | 0.2% |
| 0.12 | 0.9% |
| 0.24 | 2.7% |
| 0.48 | 6.9% |
| 0.96 | 12.1% |
| 1.9 | 17.5% |
| 3.9 | 29.7% |
| 7.7 | 50.3% |
| 15 | 70.2% |
| 31 | 88.1% |
| 62 | 94.0% |

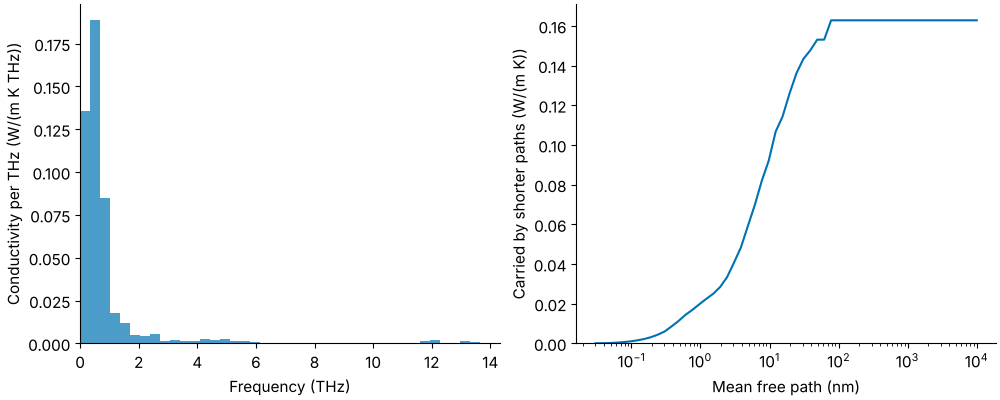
Which phonons of F1 carry the particle part of the conductivity at 300 K, by frequency (left) and accumulated over mean free path (right). Half of it comes from under 0.5 THz, and half from paths shorter than 7.6 nm.

Walls a distance L apart add a rate of about v/L to each mode. This is the mean conductivity with them, taking the terms between branches as unchanged, beside that of an isotopically pure crystal.

| T (K) | Large crystal | L = 10 nm | L = 30 nm | L = 100 nm | L = 1,000 nm | No isotopes |
| --- | --- | --- | --- | --- | --- | --- |
| 100 | 0.562 | 0.232 | 0.332 | 0.438 | 0.542 | 0.564 |
| 300 | 0.275 | 0.204 | 0.234 | 0.257 | 0.272 | 0.275 |
| 600 | 0.221 | 0.196 | 0.208 | 0.216 | 0.220 | 0.221 |

### Convergence

At 300 K, as means over directions in W/(m K):

| Run | Wave vectors | Range of the constants (Å) | As particles | Between branches | Total |
| --- | --- | --- | --- | --- | --- |
| Main | 256 | 6.59 | 0.163 | 0.112 | 0.275 |
| Coarser mesh | 90 | 6.59 | 0.150 | 0.111 | 0.261 |
| Coarser mesh and shorter range | 90 | 5.42 | 0.140 | 0.111 | 0.251 |

The bar below also uses the test against r²SCAN+rVV10 that was made for the thermal expansion, in which the potential's harmonic forces were 1.03 times DFT's, and its anharmonic ones 1.00 times.

The runs' differences give an error bar on the mean at 300 K. Where the finer mesh gives more, what a mesh misses is taken to go as its spacing. The particle part goes as the harmonic constants to the power 3.5, over the square of the cubic ones, and the coherence roughly as the root of the harmonic ones. Scaling each set to match DFT's forces gives the last two rows.

| Source | Arithmetic | Change (W/(m K)) |
| --- | --- | --- |
| Mesh, carried on to an endless one | (0.275 − 0.261)/(∛(256/90) − 1) | 0.034 |
| Range of the constants | 0.251 − 0.261 | −0.010 |
| The potential against DFT, in the particle part | 0.163 × (1.00²/1.03^3.5 − 1) | −0.016 |
| The potential against DFT, in the coherence | 0.112 × (1/√1.03 − 1) | −0.002 |

The root of the sum of their squares is 0.039 W/(m K).

A finite mesh misses the longest sound waves, and relaxation times treat collisions that keep the crystal momentum as if they resisted the flow. Both tend to make the value too low, and leaving out four-phonon scattering and defects makes it too high.

## The polymorph's values

At 300 K the mean is 0.27 ± 0.04 W/(m K). That bar is the mean's alone, and covers the mesh and the range of the third-order constants, and the potential's difference from DFT. It doesn't cover the harmonic supercell's size, four-phonon scattering, the shift of frequencies with temperature or defects, which may matter more.

At 300 K F1 conducts 0.379, 0.206 and 0.227 W/(m K) along its conventional axes a, b and c. Half of its particle part comes from mean free paths under 7.6 nm, and grains of 30 nm would bring the mean down to 0.234 W/(m K).

The formula for the coherence counts beating within one layer, chain or molecular unit as flow, even where no force joins that unit to the next. So it can overstate the conductivity across weak bonds, and with it the mean, which the bar doesn't cover. With the force constants interpolated between the supercell's own wave vectors, F1 has imaginary modes down to 0.11i THz, which are left out of any sum that meets them. At q = (−1/8, 1/16, 1/16) in the conventional cell's reciprocal axes, interpolation gives 0.11i THz, and a supercell that holds that wave vector gives 0.23 THz. So that mode is an artefact of the interpolation. In F1 65% of the rms force at 600 K isn't harmonic, so its values at that temperature and above are rough. For Li in F1 59% of the rms force isn't harmonic at 300 K, so that element's motion is rough from there. No separate long-range electric term is added to the phonons, so the splitting of longitudinal from transverse optical modes is missing at Γ and rough near it. The values are for a perfect crystal, and assume that the phase survives at each temperature.




Further known sources of error: the mesh of k-points or wave vectors.